# The statistical mechanics of Ba4Ti3Si3

Ba4Ti3Si3 is treated as an alloy, with no charges. This works out the orderings within each of its polymorphs, which polymorph is lowest at each temperature, and whether it would split into other compounds. These energies come from a learned interatomic potential, not from DFT, and are for static structures at zero pressure. Heights are in meV per atom above the lowest state that the search found. A structure is given by its space group, its conventional cell in Å and degrees, and one atom of each site, with its Wyckoff position and fractional coordinates. Wave vectors and meshes refer to the primitive cell that was calculated, which isn't always the one printed. An atom's neighbours are those within 1.2 times the distance of its nearest, with each distance scaled by the two atoms' covalent radii, and any within the sum of those radii.

## Competing phases

45 phases of these elements were relaxed in the same potential. They are known or predicted structures, some with an element swapped. The lowest mixture of them with the composition Ba4Ti3Si3, by shares of the atoms, with formation energies in eV per atom:
0.1600 of Ba (Im-3m), 0.0000
0.3600 of Ba2Si (Pnma), -0.3858
0.4800 of Ti5Si3 (P63/mcm), -0.7797
The mixture's formation energy is -0.5131 and that of the lowest state of Ba4Ti3Si3 is -0.3515 eV per atom, so the crystal lies 161.6 meV/atom above the mixture at 0 K, without zero-point energy. At 0 K in this potential, Ba4Ti3Si3 is unstable against decomposition into Ba, Ba2Si and Ti5Si3. A competing phase that the list lacks would raise that height.

Other phases, with the space group that each started in, its formation energy in eV per atom and its height in meV per atom above that mixture's plane:
Ba (Fm-3m) 0.013, +12
Ti3Si2 (P4/mbm) -0.774, +21
Ba5Si3 (P4/ncc) -0.409, +25
Ba5Si3 (I4/mcm) -0.405, +29
Ti5Si4 (P41212) -0.792, +30
Ba3Si2 (P43212) -0.432, +31
Ti5Si4 (Pnma) -0.789, +33
Ba2Si (Fm-3m) -0.339, +47
Ba9Si5 (P63/m) -0.357, +57
Ti2Si (I4/mcm) -0.685, +70
Ti6Si5 (Ibam) -0.749, +79
BaSi (Cmcm) -0.496, +83
BaSi (C2/m) -0.496, +83
Ba5Si4 (C2/m) -0.431, +83
BaSi (Pnma) -0.487, +92
TiSi (Pnma) -0.757, +98
Ba5Si6 (Cmmm) -0.476, +155
Ti3Si (P42/n) -0.513, +191
Ba3Si4 (P42/mnm) -0.466, +195
Ba3Si4 (Cmmm) -0.466, +195
Ti3Si (I-4) -0.509, +195
Ti3Si (Cmcm) -0.457, +247
Ba2Si3 (Cmcm) -0.440, +254
Ba3Si5 (Cmcm) -0.449, +274
BaSi2 (P-3m1) -0.407, +364
BaSi2 (Pnma) -0.407, +364
BaSi2 (P4332) -0.404, +367
Ti5Si (R32) -0.276, +378
BaSi2 (P6/mmm) -0.373, +399
TiSi2 (Cmcm) -0.532, +424
TiSi2 (Fddd) -0.532, +424
Ti (P63/mmc) 0.000, +553
Ti (P6/mmm) 0.010, +563
Ti (Fm-3m) 0.056, +609
Ba4Si23 (Pm-3n) -0.138, +848
BaSi6 (Cmcm) -0.105, +887
Ba3Si23 (Pm-3n) -0.097, +927
Si (Fd-3m) 0.000, +1157
Si (P63/mmc) 0.014, +1171
Si (P63/mmc) 0.101, +1258

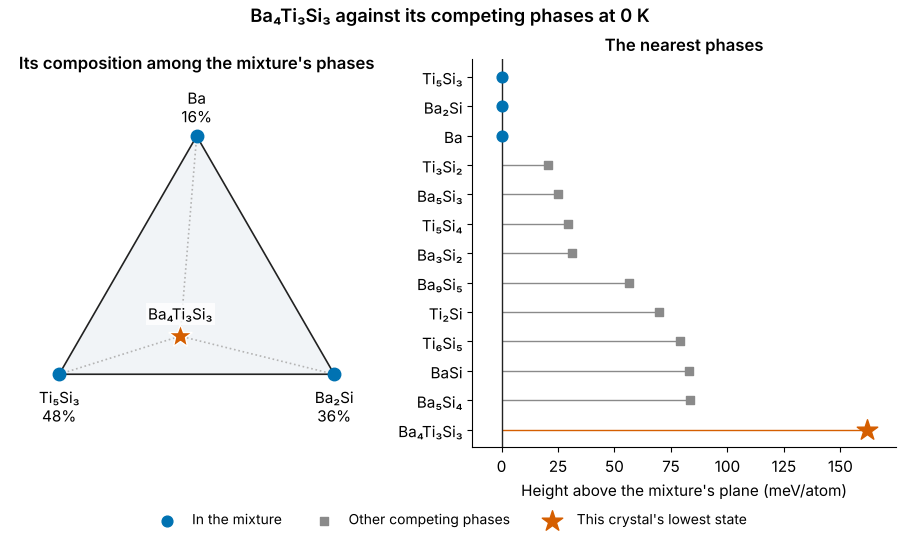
At 0 K the lowest state of Ba4Ti3Si3 lies 161.6 meV/atom above the lowest mixture of the competing phases that were tried, which by shares of the atoms is 48% Ti5Si3, 36% Ba2Si and 16% Ba. On the right, the lowest form of each nearby phase is set against a plane through the mixture's energies.

## The polymorphs against temperature

A polymorph is one ordered structure, or one framework with all its orderings, and states of nearly the same structure count as one. Its free energy is its static energy, with the free energy of its own orderings if it has any, plus harmonic vibrations, which for a framework are interpolated between those of up to three orderings. The symmetry copies of a framework's lowest ordering don't count as entropy in it. Polymorphs don't mix: at each temperature the crystal takes the one of lowest free energy. The harmonic estimate flatters floppy frameworks, above all when hot, and knows nothing of melting. Orderings are worked out for only a few frameworks at most, so any other polymorph has no entropy of mixing, and its free energy is an upper bound.

The polymorphs in order of free energy at 300 K, with the space group (at a tolerance of its own, so it can differ from the other tables') and the volume in Å³/atom of the lowest state, and the energy in meV per atom above the products: static, and then the free energy at 100, 300, 600 and 900 K:
S1, P4/nmm, 33.20: +161.6; +159.5, +158.6, +156.3, +153.9
S3, P4/nmm, 33.22: +166.9; +164.6, +163.0, +159.8, +156.5
S2, Cm, 33.13: +165.5; +163.7, +163.2, +161.7, +160.0
S5, Cm, 33.07: +167.4; +165.3, +164.1, +161.6, +159.0
S4, P1, 33.13: +167.3; +165.6, +165.1, +163.6, +161.9
S6, P1, 33.09: +168.9; +167.0, +166.3, +164.4, +162.3
S7, Cm, 33.04: +169.2; +167.5, +167.1, +165.7, +164.1
S8, P1, 33.09: +169.4; +167.7, +167.1, +165.5, +163.8
S9, Cm, 32.95: +172.8; +170.8, +169.5, +166.9, +164.1
S12, P1, 32.06: +174.3; +171.8, +169.9, +166.3, +162.6
S11, Cm, 32.93: +173.2; +171.2, +170.6, +168.9, +167.0
S10, Pm, 32.98: +172.9; +171.2, +170.6, +169.1, +167.3
S13, P1, 30.93: +174.6; +172.5, +171.0, +167.9, +164.8
S19, P1, 32.06: +176.8; +174.2, +172.3, +168.6, +164.8

Would Ba4Ti3Si3 split into other compounds? At each temperature in K, its lowest polymorph, that polymorph's free energy in meV per atom above the products', so that it splits where this is positive, and the reaction:
0 (static): S1, +161.6; 5 Ba4Ti3Si3 → 8 Ba + 6 Ba2Si + 3 Ti5Si3
100: S1, +159.5; 5 Ba4Ti3Si3 → 8 Ba + 6 Ba2Si + 3 Ti5Si3
200: S1, +159.2; 5 Ba4Ti3Si3 → 8 Ba + 6 Ba2Si + 3 Ti5Si3
300: S1, +158.6; 5 Ba4Ti3Si3 → 8 Ba + 6 Ba2Si + 3 Ti5Si3
450: S1, +157.5; 5 Ba4Ti3Si3 → 8 Ba + 6 Ba2Si + 3 Ti5Si3
600: S1, +156.3; 5 Ba4Ti3Si3 → 8 Ba + 6 Ba2Si + 3 Ti5Si3
750: S1, +155.1; 5 Ba4Ti3Si3 → 8 Ba + 6 Ba2Si + 3 Ti5Si3
900: S1, +153.9; 5 Ba4Ti3Si3 → 8 Ba + 6 Ba2Si + 3 Ti5Si3

In this potential, at 100, 200, 300, 450, 600, 750 and 900 K Ba4Ti3Si3 is unstable, and would split into Ba, Ba2Si and Ti5Si3. The products are the lowest mixture of the competing phases at each temperature, as ordered harmonic solids or ideal gases at 1 bar. There are no liquids, so a temperature at which a gas appears is rough. They form no solid solutions, which flatters a hot crystal. Nothing here says how fast it would split.

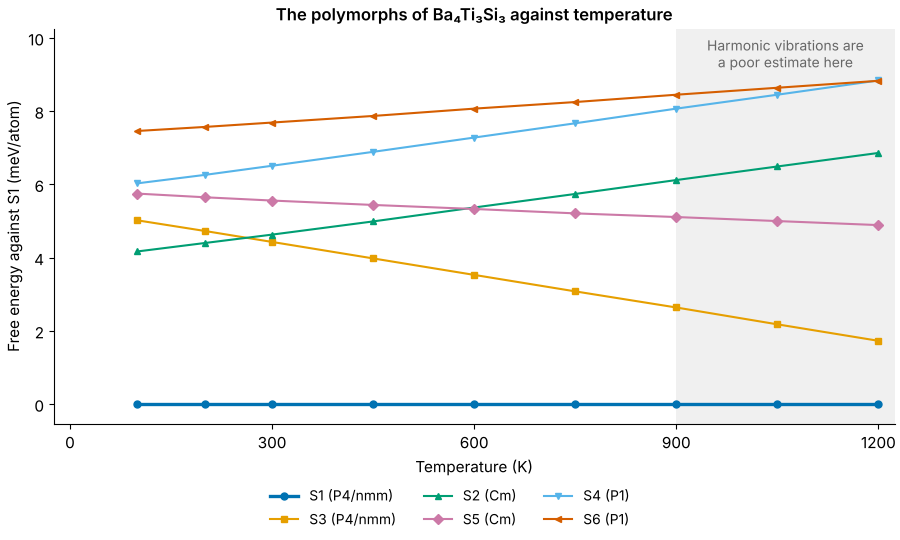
The free energies of the 6 polymorphs that come nearest to the lowest at some temperature up to 900 K, each with harmonic vibrations and any orderings of its own. The lowest is S1 from 100 to 900 K. The next is S3 at 300 K, 4.4 meV/atom higher, and S3 at 900 K, 2.6 meV/atom higher.

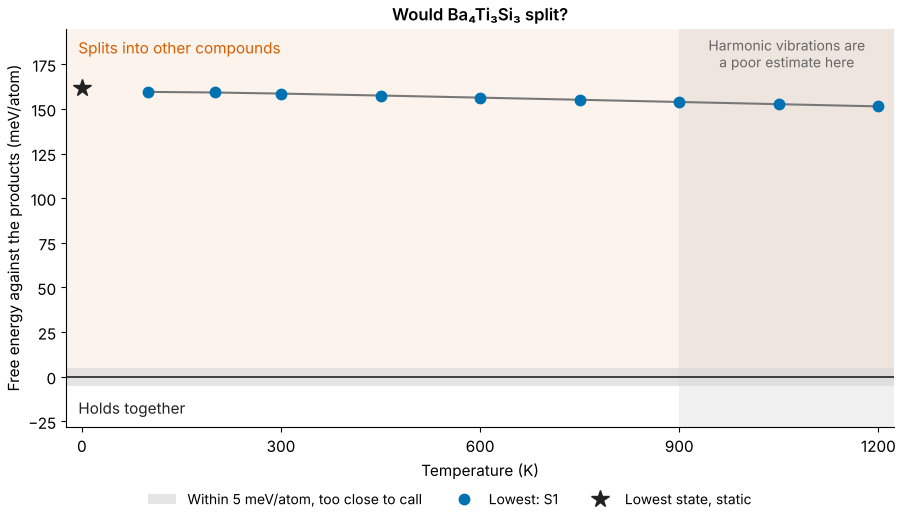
The free energy of the lowest polymorph against the lowest products at each temperature, in the learned potential with harmonic vibrations on both sides. It lies at +158.6 meV/atom at 300 K and +153.9 at 900 K. The products are Ba, Ba2Si and Ti5Si3 at 300 K, and the same at 900 K. They form no solid solutions, and nothing is allowed to melt.
